# The melt: density, structure, diffusion, conductivity and viscosity: K6Rb6Tl6Hg7Au7F32, polymorph F1

The nominal charges in K6Rb6Tl6Hg7Au7F32 are K +1, Rb +1, Tl +1, Hg +1, Au +1 and F -1.

Classical molecular dynamics of the melt in a learned interatomic potential, with diffusion from mean squared displacements and viscosity from the Green–Kubo relation. A melt has no memory of a polymorph, so this holds for the composition. The box holds 256 atoms for 82 ps, so the melt cannot part into two liquids or lose a gas as a real one might, and diffusion in so small a box is somewhat too slow. The nuclei are classical, and the potential has no explicit electrons.

A box of 256 atoms was melted at 1400 K and drawn out into a cube. Copies were run at 1.05, 1.2 and 1.35 times 900 K, a working value that was set from the runs on polymorph F1 and is not a melting point. Each settled for 12 ps and was measured for 20 ps at zero pressure, and then ran for 50 ps at its mean volume with a weak thermostat. The time step was 2 fs.

A run is left out if it swelled to over 2.5 times the volume of the crystal at rest, as when something boils off, or if its volume drifted steadily by over 6% from the first three tenths of the measured stretch to the last three. So is any run hotter than one that swelled.

| T (K) | Volume over the crystal's | Drift (%) | Kept |
| --- | --- | --- | --- |
| 940 | 1.23 ± 0.01 | 0.3 | yes |
| 1080 | 1.24 ± 0.01 | 1.4 | yes |
| 1220 | 1.29 ± 0.01 | 0.2 | yes |

## Density and heat capacity

The enthalpy is measured from the crystal at rest, whose volume is 18.80 Å³ per atom. Errors are from five blocks, and are doubled, since a melt's blocks are correlated. The density is 1.66054 × 83.821/V, where 83.821 is the mean atomic mass.

| T set (K) | T found (K) | Enthalpy (meV/atom) | V (Å³/atom) | Density (g/cm³) |
| --- | --- | --- | --- | --- |
| 940 | 943 | 330.8 ± 2.1 | 23.06 ± 0.12 | 6.036 ± 0.033 |
| 1080 | 1065 | 360.9 ± 8.0 | 23.39 ± 0.19 | 5.950 ± 0.048 |
| 1220 | 1247 | 424.7 ± 6.6 | 24.28 ± 0.13 | 5.733 ± 0.031 |

A melt that is still settling, or boiling, shows a drift. These are successive tenths of each measured stretch, as the enthalpy and V.

| Tenth | 940 K | 1080 K | 1220 K |
| --- | --- | --- | --- |
| 1 | 329.0, 23.15 | 370.8, 23.02 | 440.0, 24.16 |
| 2 | 328.5, 22.97 | 378.3, 23.64 | 431.8, 24.10 |
| 3 | 331.4, 22.83 | 362.3, 23.14 | 423.4, 24.05 |
| 4 | 332.5, 22.97 | 355.0, 23.15 | 427.9, 24.67 |
| 5 | 331.7, 22.88 | 349.6, 23.23 | 418.2, 24.31 |
| 6 | 336.7, 23.18 | 350.1, 23.32 | 425.9, 24.67 |
| 7 | 340.7, 23.43 | 353.1, 23.63 | 422.3, 24.34 |
| 8 | 319.5, 23.14 | 363.9, 23.71 | 426.4, 23.97 |
| 9 | 323.9, 22.76 | 353.6, 23.90 | 421.7, 23.98 |
| 10 | 333.8, 23.28 | 372.8, 23.19 | 409.1, 24.52 |

A straight line's slope is Σ (T − T̄) y / Σ (T − T̄)², with the temperatures found, and its error is from the points' errors or their scatter, whichever is larger. With y = ln V the expansion is 8.05/46808 = 172 ± 25 × 10⁻⁶/K, and with y the enthalpy the heat capacity is 14609/46808 = 0.3121 meV/K per atom, or 3.62 ± 0.33 k.

## Structure

g(r) is the density of one element's atoms at a distance r from another's, over their mean density. It was gathered in steps of 0.05 Å, and is printed in steps of 0.1 Å from the first that isn't empty.

At 940 K:

| r (Å) | K–K | K–Rb | K–Tl | K–Hg | K–Au | K–F | Rb–Rb | Rb–Tl | Rb–Hg | Rb–Au | Rb–F | Tl–Tl | Tl–Hg | Tl–Au | Tl–F | Hg–Hg | Hg–Au | Hg–F | Au–Au | Au–F | F–F |
| --- | --- | --- | --- | --- | --- | --- | --- | --- | --- | --- | --- | --- | --- | --- | --- | --- | --- | --- | --- | --- | --- |
| 1.85 | 0 | 0 | 0 | 0 | 0 | 0 | 0 | 0 | 0 | 0 | 0 | 0 | 0 | 0 | 0.02 | 0 | 0 | 0.04 | 0 | 0 | 0 |
| 1.95 | 0 | 0 | 0 | 0 | 0 | 0 | 0 | 0 | 0 | 0 | 0 | 0 | 0 | 0 | 0.91 | 0 | 0 | 0.82 | 0 | 0.10 | 0 |
| 2.05 | 0 | 0 | 0 | 0 | 0 | 0.01 | 0 | 0 | 0 | 0 | 0 | 0 | 0 | 0 | 4.65 | 0 | 0 | 2.92 | 0 | 0.42 | 0 |
| 2.15 | 0 | 0 | 0 | 0 | 0 | 0.13 | 0 | 0 | 0 | 0 | 0 | 0 | 0 | 0 | 6.67 | 0 | 0 | 4.37 | 0 | 0.65 | 0 |
| 2.25 | 0 | 0 | 0 | 0 | 0 | 0.73 | 0 | 0 | 0 | 0 | 0.07 | 0 | 0 | 0 | 5.23 | 0 | 0 | 3.81 | 0 | 0.53 | 0.01 |
| 2.35 | 0 | 0 | 0 | 0 | 0 | 2.14 | 0 | 0 | 0 | 0 | 0.52 | 0 | 0.01 | 0 | 3.09 | 0.07 | 0.03 | 2.83 | 0.03 | 0.34 | 0.05 |
| 2.45 | 0 | 0 | 0 | 0 | 0 | 3.32 | 0 | 0 | 0 | 0 | 1.50 | 0 | 0.07 | 0.05 | 2.33 | 0.41 | 0.62 | 1.95 | 1.39 | 0.28 | 0.19 |
| 2.55 | 0 | 0 | 0 | 0 | 0 | 4.04 | 0 | 0 | 0 | 0 | 2.56 | 0 | 0.26 | 0.24 | 1.84 | 1.19 | 3.74 | 1.36 | 9.19 | 0.23 | 0.45 |
| 2.65 | 0 | 0 | 0 | 0 | 0 | 3.82 | 0 | 0 | 0 | 0 | 3.43 | 0 | 0.26 | 0.60 | 1.41 | 1.06 | 7.12 | 0.93 | 19.49 | 0.23 | 0.83 |
| 2.75 | 0.04 | 0 | 0.01 | 0.01 | 0 | 3.23 | 0 | 0 | 0 | 0 | 3.37 | 0 | 0.16 | 0.70 | 1.20 | 1.09 | 8.05 | 0.80 | 23.48 | 0.21 | 1.22 |
| 2.85 | 0.03 | 0.01 | 0 | 0 | 0 | 2.60 | 0 | 0 | 0.01 | 0 | 3.11 | 0.02 | 0.16 | 0.70 | 1.01 | 0.92 | 6.94 | 0.64 | 20.35 | 0.24 | 1.49 |
| 2.95 | 0.12 | 0.04 | 0.01 | 0.04 | 0.01 | 1.95 | 0.03 | 0.01 | 0.02 | 0.01 | 2.57 | 0.03 | 0.15 | 0.55 | 0.82 | 1.16 | 5.11 | 0.55 | 14.73 | 0.26 | 1.76 |
| 3.05 | 0.25 | 0.13 | 0.13 | 0.09 | 0.04 | 1.56 | 0.10 | 0.01 | 0.05 | 0.01 | 2.05 | 0.10 | 0.28 | 0.42 | 0.71 | 1.28 | 3.75 | 0.46 | 10.49 | 0.31 | 1.77 |
| 3.15 | 0.36 | 0.28 | 0.30 | 0.17 | 0.05 | 1.25 | 0.13 | 0.11 | 0.10 | 0.02 | 1.66 | 0.17 | 0.37 | 0.44 | 0.64 | 1.22 | 2.87 | 0.47 | 6.57 | 0.33 | 1.79 |
| 3.25 | 0.58 | 0.47 | 0.62 | 0.37 | 0.06 | 1.06 | 0.31 | 0.30 | 0.24 | 0.03 | 1.38 | 0.41 | 0.67 | 0.45 | 0.58 | 1.42 | 2.03 | 0.46 | 4.92 | 0.38 | 1.70 |
| 3.35 | 1.04 | 0.64 | 1.09 | 0.54 | 0.10 | 0.87 | 0.53 | 0.57 | 0.45 | 0.07 | 1.10 | 0.55 | 0.72 | 0.44 | 0.51 | 1.55 | 1.71 | 0.44 | 3.94 | 0.42 | 1.54 |
| 3.45 | 1.50 | 1.00 | 1.75 | 0.77 | 0.17 | 0.81 | 0.66 | 0.93 | 0.68 | 0.09 | 0.99 | 0.90 | 1.05 | 0.39 | 0.53 | 1.60 | 1.39 | 0.50 | 2.99 | 0.47 | 1.38 |
| 3.55 | 1.27 | 1.39 | 2.03 | 1.03 | 0.17 | 0.68 | 1.19 | 1.56 | 0.94 | 0.11 | 0.85 | 1.04 | 1.20 | 0.45 | 0.50 | 1.85 | 1.23 | 0.49 | 2.61 | 0.53 | 1.20 |
| 3.65 | 1.67 | 1.49 | 2.76 | 1.34 | 0.25 | 0.68 | 1.07 | 1.79 | 1.32 | 0.17 | 0.77 | 1.05 | 1.46 | 0.53 | 0.48 | 1.94 | 1.12 | 0.51 | 2.46 | 0.54 | 1.12 |
| 3.75 | 1.72 | 1.65 | 2.75 | 1.40 | 0.23 | 0.65 | 1.18 | 2.29 | 1.59 | 0.18 | 0.71 | 1.17 | 1.45 | 0.52 | 0.51 | 1.85 | 1.09 | 0.56 | 2.09 | 0.62 | 1.06 |
| 3.85 | 2.12 | 1.98 | 2.86 | 1.48 | 0.31 | 0.59 | 1.64 | 2.39 | 1.64 | 0.18 | 0.66 | 1.58 | 1.59 | 0.47 | 0.53 | 1.64 | 1.18 | 0.59 | 2.19 | 0.63 | 1.02 |
| 3.95 | 2.23 | 2.09 | 2.84 | 1.46 | 0.30 | 0.61 | 1.74 | 2.60 | 1.74 | 0.20 | 0.63 | 1.48 | 1.46 | 0.45 | 0.52 | 1.83 | 1.09 | 0.58 | 2.17 | 0.68 | 1.01 |
| 4.05 | 1.98 | 1.99 | 2.50 | 1.49 | 0.30 | 0.65 | 1.61 | 2.33 | 1.58 | 0.22 | 0.64 | 1.39 | 1.55 | 0.61 | 0.55 | 1.44 | 1.18 | 0.64 | 2.28 | 0.72 | 1.03 |
| 4.15 | 1.67 | 1.97 | 2.39 | 1.34 | 0.37 | 0.63 | 1.81 | 2.45 | 1.72 | 0.25 | 0.62 | 1.65 | 1.52 | 0.53 | 0.58 | 1.46 | 1.13 | 0.70 | 2.34 | 0.73 | 1.05 |
| 4.25 | 1.84 | 2.09 | 2.10 | 1.29 | 0.34 | 0.65 | 1.79 | 2.33 | 1.55 | 0.26 | 0.65 | 1.40 | 1.30 | 0.53 | 0.66 | 1.59 | 1.14 | 0.72 | 2.42 | 0.78 | 1.04 |
| 4.35 | 1.62 | 1.97 | 2.04 | 1.16 | 0.42 | 0.72 | 1.69 | 2.05 | 1.48 | 0.30 | 0.70 | 1.37 | 1.28 | 0.55 | 0.70 | 1.39 | 1.26 | 0.78 | 2.66 | 0.86 | 1.03 |
| 4.45 | 1.56 | 1.95 | 1.75 | 1.12 | 0.45 | 0.76 | 1.61 | 1.85 | 1.47 | 0.24 | 0.70 | 1.52 | 1.13 | 0.58 | 0.76 | 1.34 | 1.34 | 0.83 | 2.97 | 0.95 | 0.95 |
| 4.55 | 1.37 | 1.77 | 1.61 | 1.01 | 0.35 | 0.81 | 1.64 | 1.83 | 1.36 | 0.26 | 0.77 | 1.23 | 1.06 | 0.51 | 0.83 | 1.23 | 1.60 | 0.87 | 3.47 | 1.00 | 0.91 |
| 4.65 | 1.25 | 1.51 | 1.58 | 1.02 | 0.34 | 0.90 | 1.44 | 1.62 | 1.24 | 0.32 | 0.77 | 1.01 | 0.95 | 0.55 | 0.93 | 1.12 | 1.88 | 0.93 | 3.74 | 1.08 | 0.88 |
| 4.75 | 1.22 | 1.52 | 1.31 | 0.92 | 0.36 | 0.96 | 1.37 | 1.42 | 1.13 | 0.34 | 0.83 | 0.89 | 0.83 | 0.63 | 0.98 | 1.17 | 2.07 | 0.94 | 3.88 | 1.04 | 0.90 |
| 4.85 | 1.25 | 1.48 | 1.07 | 0.83 | 0.38 | 1.02 | 1.46 | 1.31 | 0.97 | 0.32 | 0.89 | 0.86 | 0.79 | 0.60 | 1.05 | 1.13 | 2.19 | 0.96 | 4.20 | 1.01 | 0.93 |
| 4.95 | 1.05 | 1.23 | 1.01 | 0.75 | 0.40 | 1.12 | 1.24 | 1.05 | 0.84 | 0.30 | 0.94 | 0.84 | 0.74 | 0.69 | 1.15 | 1.18 | 2.57 | 0.99 | 4.15 | 0.93 | 0.93 |
| 5.05 | 1.10 | 1.22 | 0.96 | 0.62 | 0.44 | 1.20 | 1.06 | 1.03 | 0.78 | 0.40 | 1.07 | 0.58 | 0.68 | 0.67 | 1.19 | 1.04 | 2.50 | 1.02 | 4.09 | 0.88 | 0.94 |
| 5.15 | 0.97 | 1.19 | 0.79 | 0.63 | 0.42 | 1.28 | 1.08 | 0.85 | 0.79 | 0.33 | 1.11 | 0.68 | 0.65 | 0.77 | 1.22 | 1.20 | 2.78 | 1.01 | 3.82 | 0.79 | 0.98 |
| 5.25 | 0.81 | 0.98 | 0.74 | 0.63 | 0.53 | 1.27 | 1.07 | 0.85 | 0.69 | 0.37 | 1.22 | 0.67 | 0.56 | 0.75 | 1.21 | 1.02 | 2.66 | 1.05 | 3.72 | 0.76 | 0.97 |
| 5.35 | 0.81 | 1.01 | 0.68 | 0.55 | 0.53 | 1.33 | 0.83 | 0.77 | 0.67 | 0.46 | 1.23 | 0.63 | 0.67 | 0.82 | 1.24 | 1.02 | 2.57 | 1.01 | 3.52 | 0.71 | 0.97 |
| 5.45 | 0.84 | 0.86 | 0.61 | 0.56 | 0.56 | 1.30 | 0.92 | 0.72 | 0.57 | 0.48 | 1.27 | 0.51 | 0.62 | 0.83 | 1.26 | 1.04 | 2.32 | 1.05 | 3.04 | 0.70 | 0.98 |
| 5.55 | 0.67 | 0.90 | 0.61 | 0.55 | 0.65 | 1.29 | 0.85 | 0.72 | 0.66 | 0.50 | 1.28 | 0.64 | 0.61 | 0.84 | 1.25 | 1.12 | 2.17 | 1.02 | 2.94 | 0.70 | 0.98 |
| 5.65 | 0.67 | 0.78 | 0.59 | 0.59 | 0.70 | 1.25 | 0.83 | 0.65 | 0.65 | 0.57 | 1.34 | 0.65 | 0.61 | 0.75 | 1.22 | 0.85 | 1.97 | 1.02 | 2.58 | 0.70 | 0.99 |
| 5.75 | 0.78 | 0.84 | 0.61 | 0.58 | 0.74 | 1.24 | 0.76 | 0.67 | 0.60 | 0.61 | 1.27 | 0.75 | 0.58 | 0.84 | 1.21 | 0.91 | 1.74 | 0.97 | 1.99 | 0.71 | 0.97 |
| 5.85 | 0.70 | 0.77 | 0.65 | 0.59 | 0.79 | 1.21 | 0.78 | 0.74 | 0.63 | 0.63 | 1.26 | 0.69 | 0.62 | 0.88 | 1.16 | 0.93 | 1.48 | 1.01 | 1.69 | 0.76 | 1.00 |
| 5.95 | 0.69 | 0.78 | 0.63 | 0.63 | 0.83 | 1.18 | 0.77 | 0.66 | 0.72 | 0.63 | 1.21 | 0.74 | 0.71 | 0.85 | 1.13 | 0.85 | 1.38 | 1.01 | 1.67 | 0.79 | 0.98 |

At 1080 K:

| r (Å) | K–K | K–Rb | K–Tl | K–Hg | K–Au | K–F | Rb–Rb | Rb–Tl | Rb–Hg | Rb–Au | Rb–F | Tl–Tl | Tl–Hg | Tl–Au | Tl–F | Hg–Hg | Hg–Au | Hg–F | Au–Au | Au–F | F–F |
| --- | --- | --- | --- | --- | --- | --- | --- | --- | --- | --- | --- | --- | --- | --- | --- | --- | --- | --- | --- | --- | --- |
| 1.85 | 0 | 0 | 0 | 0 | 0 | 0 | 0 | 0 | 0 | 0 | 0 | 0 | 0 | 0 | 0.04 | 0 | 0 | 0.15 | 0 | 0.02 | 0 |
| 1.95 | 0 | 0 | 0 | 0 | 0 | 0 | 0 | 0 | 0 | 0 | 0 | 0 | 0 | 0 | 1.09 | 0 | 0 | 1.21 | 0 | 0.16 | 0 |
| 2.05 | 0 | 0 | 0 | 0 | 0 | 0.01 | 0 | 0 | 0 | 0 | 0 | 0 | 0 | 0 | 4.31 | 0 | 0 | 3.31 | 0 | 0.45 | 0 |
| 2.15 | 0 | 0 | 0 | 0 | 0 | 0.24 | 0 | 0 | 0 | 0 | 0.02 | 0 | 0 | 0 | 5.85 | 0 | 0 | 4.45 | 0 | 0.56 | 0 |
| 2.25 | 0 | 0 | 0 | 0 | 0 | 1.03 | 0 | 0 | 0 | 0 | 0.09 | 0 | 0 | 0 | 4.93 | 0 | 0 | 3.93 | 0 | 0.44 | 0.02 |
| 2.35 | 0 | 0 | 0 | 0 | 0 | 2.26 | 0 | 0 | 0 | 0 | 0.65 | 0 | 0 | 0 | 3.35 | 0 | 0.03 | 2.73 | 0.09 | 0.31 | 0.08 |
| 2.45 | 0 | 0 | 0 | 0 | 0 | 3.40 | 0 | 0 | 0 | 0 | 1.55 | 0 | 0.02 | 0.14 | 2.46 | 0.34 | 0.81 | 1.81 | 2.06 | 0.25 | 0.22 |
| 2.55 | 0 | 0 | 0 | 0 | 0 | 3.68 | 0 | 0 | 0 | 0 | 2.68 | 0 | 0.14 | 0.57 | 1.77 | 0.56 | 3.64 | 1.37 | 9.50 | 0.22 | 0.47 |
| 2.65 | 0.02 | 0 | 0 | 0 | 0 | 3.40 | 0 | 0 | 0 | 0 | 3.28 | 0 | 0.11 | 0.93 | 1.45 | 0.97 | 6.72 | 1.01 | 19.35 | 0.20 | 0.81 |
| 2.75 | 0 | 0.01 | 0 | 0 | 0 | 2.97 | 0 | 0 | 0 | 0 | 3.26 | 0 | 0.11 | 0.98 | 1.15 | 1.12 | 7.57 | 0.76 | 22.70 | 0.18 | 1.19 |
| 2.85 | 0.11 | 0.02 | 0.03 | 0.01 | 0.01 | 2.44 | 0.02 | 0 | 0 | 0 | 2.97 | 0 | 0.25 | 0.86 | 1.06 | 1.03 | 6.39 | 0.64 | 19.53 | 0.21 | 1.46 |
| 2.95 | 0.18 | 0.11 | 0.05 | 0.05 | 0.01 | 1.90 | 0.03 | 0.01 | 0.02 | 0 | 2.45 | 0.12 | 0.35 | 0.76 | 0.85 | 1.23 | 5.02 | 0.54 | 14.76 | 0.23 | 1.67 |
| 3.05 | 0.34 | 0.16 | 0.16 | 0.21 | 0.02 | 1.63 | 0.17 | 0.05 | 0.03 | 0.01 | 2.09 | 0.14 | 0.38 | 0.52 | 0.74 | 1.28 | 3.41 | 0.48 | 10.47 | 0.26 | 1.74 |
| 3.15 | 0.40 | 0.37 | 0.34 | 0.34 | 0.03 | 1.31 | 0.20 | 0.14 | 0.17 | 0.01 | 1.68 | 0.24 | 0.58 | 0.55 | 0.68 | 1.30 | 2.41 | 0.46 | 7.54 | 0.33 | 1.72 |
| 3.25 | 0.86 | 0.66 | 0.76 | 0.60 | 0.08 | 1.08 | 0.38 | 0.29 | 0.36 | 0.02 | 1.44 | 0.40 | 0.90 | 0.58 | 0.61 | 1.47 | 2.08 | 0.44 | 5.83 | 0.35 | 1.60 |
| 3.35 | 0.99 | 0.65 | 1.08 | 0.80 | 0.13 | 0.96 | 0.55 | 0.53 | 0.55 | 0.03 | 1.26 | 0.48 | 0.90 | 0.57 | 0.59 | 1.42 | 1.86 | 0.44 | 4.15 | 0.38 | 1.52 |
| 3.45 | 1.07 | 1.16 | 1.38 | 1.12 | 0.16 | 0.83 | 0.77 | 0.89 | 0.76 | 0.11 | 1.06 | 0.84 | 1.21 | 0.51 | 0.58 | 1.72 | 1.47 | 0.42 | 3.38 | 0.43 | 1.39 |
| 3.55 | 1.33 | 1.24 | 2.02 | 1.38 | 0.22 | 0.76 | 0.89 | 1.38 | 0.77 | 0.11 | 0.99 | 1.01 | 1.34 | 0.60 | 0.52 | 1.52 | 1.39 | 0.48 | 2.69 | 0.46 | 1.28 |
| 3.65 | 1.43 | 1.48 | 2.24 | 1.67 | 0.24 | 0.71 | 1.12 | 1.69 | 1.06 | 0.11 | 0.82 | 1.12 | 1.44 | 0.54 | 0.51 | 1.83 | 1.20 | 0.48 | 2.68 | 0.51 | 1.21 |
| 3.75 | 1.49 | 1.70 | 2.31 | 1.58 | 0.21 | 0.67 | 1.34 | 2.26 | 1.27 | 0.10 | 0.77 | 1.24 | 1.71 | 0.46 | 0.49 | 1.74 | 1.15 | 0.50 | 2.36 | 0.50 | 1.09 |
| 3.85 | 1.63 | 1.77 | 2.55 | 1.69 | 0.34 | 0.65 | 1.53 | 2.40 | 1.39 | 0.16 | 0.70 | 1.42 | 1.55 | 0.59 | 0.51 | 1.68 | 1.23 | 0.54 | 2.58 | 0.57 | 1.07 |
| 3.95 | 1.66 | 1.97 | 2.37 | 1.73 | 0.29 | 0.64 | 1.68 | 2.63 | 1.59 | 0.21 | 0.72 | 1.34 | 1.44 | 0.53 | 0.54 | 1.53 | 1.08 | 0.56 | 2.50 | 0.61 | 1.05 |
| 4.05 | 1.52 | 1.84 | 2.32 | 1.74 | 0.29 | 0.64 | 1.89 | 2.45 | 1.40 | 0.18 | 0.69 | 1.64 | 1.32 | 0.52 | 0.60 | 1.39 | 1.17 | 0.59 | 2.53 | 0.64 | 1.09 |
| 4.15 | 1.50 | 1.97 | 2.25 | 1.60 | 0.31 | 0.69 | 2.03 | 2.23 | 1.55 | 0.21 | 0.66 | 1.44 | 1.33 | 0.57 | 0.62 | 1.33 | 1.26 | 0.67 | 2.59 | 0.70 | 1.08 |
| 4.25 | 1.66 | 1.91 | 2.04 | 1.60 | 0.36 | 0.67 | 1.90 | 2.36 | 1.45 | 0.22 | 0.69 | 1.26 | 1.27 | 0.54 | 0.61 | 1.31 | 1.21 | 0.66 | 2.75 | 0.74 | 1.05 |
| 4.35 | 1.42 | 1.69 | 1.90 | 1.48 | 0.39 | 0.70 | 1.80 | 2.14 | 1.50 | 0.27 | 0.74 | 1.19 | 1.26 | 0.63 | 0.70 | 1.38 | 1.26 | 0.74 | 2.96 | 0.81 | 1.02 |
| 4.45 | 1.49 | 1.76 | 1.79 | 1.31 | 0.36 | 0.82 | 1.84 | 1.99 | 1.34 | 0.25 | 0.74 | 1.19 | 1.18 | 0.55 | 0.78 | 1.33 | 1.44 | 0.76 | 3.19 | 0.81 | 0.97 |
| 4.55 | 1.23 | 1.71 | 1.64 | 1.30 | 0.28 | 0.82 | 1.68 | 1.78 | 1.15 | 0.27 | 0.76 | 1.01 | 1.06 | 0.57 | 0.82 | 1.07 | 1.56 | 0.86 | 3.59 | 0.93 | 0.90 |
| 4.65 | 1.32 | 1.70 | 1.45 | 1.11 | 0.32 | 0.86 | 1.52 | 1.67 | 1.12 | 0.27 | 0.86 | 1.15 | 1.05 | 0.60 | 0.87 | 1.04 | 1.80 | 0.88 | 4.10 | 0.97 | 0.91 |
| 4.75 | 1.09 | 1.47 | 1.21 | 1.00 | 0.39 | 1.01 | 1.45 | 1.50 | 1.00 | 0.30 | 0.84 | 0.90 | 0.83 | 0.67 | 0.93 | 1.09 | 1.94 | 0.89 | 4.47 | 0.91 | 0.92 |
| 4.85 | 1.16 | 1.39 | 1.10 | 0.89 | 0.36 | 1.04 | 1.35 | 1.41 | 1.01 | 0.29 | 0.94 | 0.92 | 0.89 | 0.66 | 1.01 | 1.02 | 2.03 | 0.99 | 4.39 | 0.88 | 0.91 |
| 4.95 | 0.99 | 1.32 | 1.03 | 0.83 | 0.40 | 1.10 | 1.30 | 1.24 | 0.93 | 0.32 | 0.99 | 0.86 | 0.74 | 0.75 | 1.06 | 1.10 | 2.28 | 1.01 | 4.39 | 0.82 | 0.94 |
| 5.05 | 0.97 | 1.21 | 0.97 | 0.76 | 0.44 | 1.21 | 1.25 | 1.18 | 0.86 | 0.31 | 1.07 | 0.76 | 0.77 | 0.81 | 1.12 | 1.03 | 2.52 | 1.04 | 4.35 | 0.74 | 0.94 |
| 5.15 | 0.90 | 1.13 | 0.79 | 0.70 | 0.39 | 1.26 | 1.08 | 0.99 | 0.72 | 0.37 | 1.15 | 0.72 | 0.67 | 0.79 | 1.16 | 1.02 | 2.50 | 1.02 | 4.25 | 0.70 | 0.96 |
| 5.25 | 0.81 | 1.01 | 0.70 | 0.68 | 0.45 | 1.25 | 1.04 | 0.85 | 0.75 | 0.39 | 1.21 | 0.64 | 0.72 | 0.85 | 1.21 | 0.96 | 2.53 | 1.07 | 3.98 | 0.68 | 0.98 |
| 5.35 | 0.85 | 1.04 | 0.76 | 0.61 | 0.50 | 1.30 | 1.04 | 0.85 | 0.61 | 0.42 | 1.22 | 0.63 | 0.65 | 0.82 | 1.24 | 0.97 | 2.43 | 1.06 | 3.91 | 0.67 | 0.97 |
| 5.45 | 0.86 | 0.97 | 0.74 | 0.64 | 0.54 | 1.28 | 0.85 | 0.76 | 0.61 | 0.43 | 1.31 | 0.58 | 0.60 | 0.81 | 1.25 | 0.88 | 2.17 | 1.05 | 3.60 | 0.64 | 0.99 |
| 5.55 | 0.71 | 0.90 | 0.62 | 0.61 | 0.60 | 1.25 | 0.80 | 0.84 | 0.59 | 0.43 | 1.32 | 0.70 | 0.65 | 0.81 | 1.20 | 0.83 | 2.07 | 1.00 | 3.32 | 0.65 | 1.00 |
| 5.65 | 0.78 | 0.80 | 0.69 | 0.61 | 0.61 | 1.29 | 0.76 | 0.69 | 0.58 | 0.49 | 1.29 | 0.57 | 0.64 | 0.84 | 1.22 | 0.87 | 1.78 | 1.02 | 3.04 | 0.65 | 1.00 |
| 5.75 | 0.71 | 0.84 | 0.62 | 0.61 | 0.71 | 1.25 | 0.97 | 0.73 | 0.57 | 0.53 | 1.33 | 0.60 | 0.70 | 0.77 | 1.22 | 0.90 | 1.66 | 1.03 | 2.46 | 0.67 | 1.02 |
| 5.85 | 0.77 | 0.78 | 0.67 | 0.66 | 0.77 | 1.17 | 0.86 | 0.66 | 0.65 | 0.59 | 1.29 | 0.67 | 0.72 | 0.78 | 1.17 | 0.89 | 1.39 | 1.00 | 2.03 | 0.69 | 0.98 |
| 5.95 | 0.70 | 0.74 | 0.71 | 0.64 | 0.81 | 1.15 | 0.71 | 0.76 | 0.66 | 0.68 | 1.25 | 0.68 | 0.73 | 0.82 | 1.16 | 0.84 | 1.32 | 0.95 | 1.86 | 0.72 | 1.01 |

At 1220 K:

| r (Å) | K–K | K–Rb | K–Tl | K–Hg | K–Au | K–F | Rb–Rb | Rb–Tl | Rb–Hg | Rb–Au | Rb–F | Tl–Tl | Tl–Hg | Tl–Au | Tl–F | Hg–Hg | Hg–Au | Hg–F | Au–Au | Au–F | F–F |
| --- | --- | --- | --- | --- | --- | --- | --- | --- | --- | --- | --- | --- | --- | --- | --- | --- | --- | --- | --- | --- | --- |
| 1.85 | 0 | 0 | 0 | 0 | 0 | 0 | 0 | 0 | 0 | 0 | 0 | 0 | 0 | 0 | 0.15 | 0 | 0 | 0.13 | 0 | 0.01 | 0 |
| 1.95 | 0 | 0 | 0 | 0 | 0 | 0 | 0 | 0 | 0 | 0 | 0 | 0 | 0 | 0 | 1.57 | 0 | 0 | 1.22 | 0 | 0.19 | 0 |
| 2.05 | 0 | 0 | 0 | 0 | 0 | 0.03 | 0 | 0 | 0 | 0 | 0 | 0 | 0 | 0 | 5.02 | 0 | 0 | 3.35 | 0 | 0.55 | 0 |
| 2.15 | 0 | 0 | 0 | 0 | 0 | 0.32 | 0 | 0 | 0 | 0 | 0.02 | 0 | 0 | 0 | 6.24 | 0 | 0 | 4.06 | 0 | 0.60 | 0.01 |
| 2.25 | 0 | 0 | 0 | 0 | 0 | 1.14 | 0 | 0 | 0 | 0 | 0.20 | 0 | 0 | 0 | 4.82 | 0 | 0 | 3.83 | 0 | 0.52 | 0.04 |
| 2.35 | 0 | 0 | 0 | 0 | 0 | 2.34 | 0 | 0 | 0 | 0 | 0.78 | 0 | 0 | 0.01 | 3.26 | 0.05 | 0.10 | 2.57 | 0.30 | 0.36 | 0.09 |
| 2.45 | 0 | 0 | 0 | 0 | 0 | 3.31 | 0 | 0 | 0 | 0 | 1.69 | 0 | 0.02 | 0.08 | 2.28 | 0.32 | 1.25 | 1.81 | 3.14 | 0.28 | 0.26 |
| 2.55 | 0 | 0 | 0 | 0 | 0 | 3.65 | 0 | 0 | 0 | 0 | 2.71 | 0 | 0.04 | 0.40 | 1.85 | 0.77 | 4.16 | 1.23 | 10.10 | 0.22 | 0.55 |
| 2.65 | 0.02 | 0.01 | 0 | 0 | 0 | 3.40 | 0 | 0 | 0 | 0 | 3.04 | 0 | 0.02 | 0.59 | 1.38 | 1.26 | 6.91 | 1.12 | 20.47 | 0.25 | 0.88 |
| 2.75 | 0.05 | 0.01 | 0 | 0.01 | 0.01 | 2.93 | 0 | 0 | 0 | 0 | 3.10 | 0.02 | 0.15 | 0.43 | 1.19 | 1.32 | 7.66 | 0.80 | 22.43 | 0.24 | 1.28 |
| 2.85 | 0.03 | 0.04 | 0.02 | 0.04 | 0.01 | 2.22 | 0 | 0.02 | 0 | 0 | 2.87 | 0 | 0.18 | 0.62 | 1.02 | 1.67 | 6.33 | 0.63 | 17.15 | 0.24 | 1.46 |
| 2.95 | 0.19 | 0.13 | 0.07 | 0.07 | 0 | 1.91 | 0.06 | 0.02 | 0.05 | 0 | 2.40 | 0.05 | 0.22 | 0.52 | 0.84 | 1.48 | 5.03 | 0.60 | 14.02 | 0.25 | 1.60 |
| 3.05 | 0.43 | 0.18 | 0.23 | 0.20 | 0.03 | 1.58 | 0.07 | 0.11 | 0.09 | 0.01 | 1.94 | 0.19 | 0.42 | 0.45 | 0.75 | 1.88 | 3.68 | 0.56 | 10.45 | 0.29 | 1.66 |
| 3.15 | 0.51 | 0.37 | 0.43 | 0.30 | 0.02 | 1.28 | 0.21 | 0.17 | 0.21 | 0.05 | 1.67 | 0.19 | 0.54 | 0.37 | 0.69 | 1.80 | 2.84 | 0.47 | 7.40 | 0.31 | 1.62 |
| 3.25 | 0.77 | 0.55 | 0.67 | 0.55 | 0.11 | 1.11 | 0.38 | 0.39 | 0.29 | 0.05 | 1.44 | 0.34 | 0.57 | 0.40 | 0.60 | 1.90 | 2.21 | 0.48 | 5.38 | 0.37 | 1.57 |
| 3.35 | 1.04 | 0.78 | 1.12 | 0.70 | 0.14 | 0.90 | 0.47 | 0.71 | 0.40 | 0.06 | 1.28 | 0.50 | 0.79 | 0.41 | 0.58 | 1.83 | 1.79 | 0.48 | 3.89 | 0.40 | 1.48 |
| 3.45 | 1.13 | 1.02 | 1.43 | 0.95 | 0.17 | 0.84 | 0.72 | 1.01 | 0.74 | 0.11 | 1.02 | 0.66 | 0.93 | 0.43 | 0.58 | 1.67 | 1.60 | 0.51 | 3.36 | 0.48 | 1.35 |
| 3.55 | 1.38 | 1.14 | 1.64 | 1.09 | 0.20 | 0.81 | 0.91 | 1.26 | 0.89 | 0.14 | 0.95 | 1.08 | 1.29 | 0.48 | 0.53 | 1.79 | 1.47 | 0.49 | 3.33 | 0.48 | 1.27 |
| 3.65 | 1.62 | 1.44 | 2.20 | 1.46 | 0.23 | 0.72 | 1.08 | 1.84 | 1.20 | 0.13 | 0.83 | 1.36 | 1.27 | 0.45 | 0.59 | 1.85 | 1.35 | 0.53 | 3.13 | 0.52 | 1.20 |
| 3.75 | 1.37 | 1.54 | 2.47 | 1.67 | 0.30 | 0.67 | 1.30 | 2.21 | 1.32 | 0.20 | 0.76 | 1.31 | 1.31 | 0.37 | 0.53 | 1.51 | 1.30 | 0.54 | 2.54 | 0.58 | 1.14 |
| 3.85 | 1.70 | 1.80 | 2.29 | 1.56 | 0.34 | 0.69 | 1.46 | 2.28 | 1.38 | 0.21 | 0.77 | 1.58 | 1.23 | 0.47 | 0.53 | 1.61 | 1.27 | 0.56 | 2.76 | 0.59 | 1.10 |
| 3.95 | 1.81 | 1.96 | 2.25 | 1.61 | 0.25 | 0.65 | 1.67 | 2.43 | 1.34 | 0.19 | 0.70 | 1.51 | 1.42 | 0.44 | 0.58 | 1.58 | 1.27 | 0.55 | 2.48 | 0.62 | 1.08 |
| 4.05 | 1.81 | 1.84 | 2.29 | 1.45 | 0.43 | 0.64 | 1.70 | 2.54 | 1.57 | 0.26 | 0.71 | 1.38 | 1.30 | 0.47 | 0.60 | 1.61 | 1.37 | 0.61 | 2.38 | 0.66 | 1.05 |
| 4.15 | 1.82 | 1.80 | 2.11 | 1.47 | 0.33 | 0.67 | 1.60 | 2.42 | 1.39 | 0.25 | 0.69 | 1.33 | 1.17 | 0.42 | 0.60 | 1.40 | 1.25 | 0.65 | 2.76 | 0.68 | 1.06 |
| 4.25 | 1.77 | 1.61 | 2.00 | 1.43 | 0.39 | 0.68 | 1.41 | 2.30 | 1.42 | 0.36 | 0.72 | 1.46 | 1.24 | 0.44 | 0.66 | 1.40 | 1.18 | 0.69 | 2.88 | 0.75 | 1.05 |
| 4.35 | 1.81 | 1.74 | 1.86 | 1.44 | 0.32 | 0.74 | 1.59 | 2.25 | 1.41 | 0.29 | 0.78 | 1.38 | 1.29 | 0.43 | 0.72 | 1.29 | 1.48 | 0.74 | 3.11 | 0.75 | 0.98 |
| 4.45 | 1.60 | 1.71 | 1.67 | 1.16 | 0.40 | 0.77 | 1.67 | 2.21 | 1.42 | 0.26 | 0.76 | 1.36 | 1.15 | 0.48 | 0.77 | 1.30 | 1.67 | 0.74 | 3.21 | 0.86 | 0.93 |
| 4.55 | 1.53 | 1.66 | 1.41 | 1.10 | 0.42 | 0.80 | 1.39 | 1.90 | 1.24 | 0.33 | 0.82 | 1.24 | 1.04 | 0.51 | 0.83 | 1.03 | 1.76 | 0.84 | 3.65 | 0.90 | 0.92 |
| 4.65 | 1.45 | 1.58 | 1.39 | 1.07 | 0.33 | 0.85 | 1.58 | 1.73 | 1.15 | 0.34 | 0.81 | 1.09 | 0.97 | 0.57 | 0.88 | 1.21 | 1.84 | 0.88 | 4.11 | 1.01 | 0.93 |
| 4.75 | 1.16 | 1.52 | 1.29 | 0.92 | 0.38 | 0.99 | 1.37 | 1.62 | 1.02 | 0.30 | 0.89 | 0.97 | 0.89 | 0.56 | 0.94 | 1.13 | 2.13 | 0.89 | 3.91 | 0.95 | 0.94 |
| 4.85 | 1.21 | 1.40 | 1.11 | 0.87 | 0.47 | 1.01 | 1.28 | 1.46 | 0.90 | 0.33 | 0.92 | 1.02 | 0.83 | 0.62 | 1.03 | 1.10 | 2.29 | 0.96 | 4.34 | 0.89 | 0.93 |
| 4.95 | 1.23 | 1.38 | 1.03 | 0.83 | 0.41 | 1.08 | 1.18 | 1.29 | 0.92 | 0.35 | 1.05 | 1.06 | 0.75 | 0.57 | 1.05 | 1.17 | 2.34 | 0.95 | 4.19 | 0.84 | 0.95 |
| 5.05 | 0.99 | 1.25 | 0.93 | 0.68 | 0.41 | 1.17 | 1.17 | 1.14 | 0.83 | 0.33 | 1.04 | 0.83 | 0.69 | 0.60 | 1.14 | 1.12 | 2.48 | 1.00 | 4.36 | 0.75 | 0.95 |
| 5.15 | 1.07 | 1.20 | 0.76 | 0.69 | 0.49 | 1.21 | 1.13 | 1.18 | 0.71 | 0.32 | 1.16 | 0.67 | 0.67 | 0.65 | 1.17 | 1.14 | 2.55 | 0.97 | 3.98 | 0.75 | 0.94 |
| 5.25 | 1.04 | 1.07 | 0.80 | 0.66 | 0.50 | 1.23 | 1.05 | 0.98 | 0.77 | 0.39 | 1.20 | 0.69 | 0.62 | 0.59 | 1.18 | 1.15 | 2.66 | 1.02 | 4.08 | 0.71 | 0.97 |
| 5.35 | 0.89 | 1.11 | 0.77 | 0.60 | 0.54 | 1.22 | 1.03 | 0.90 | 0.67 | 0.41 | 1.21 | 0.73 | 0.67 | 0.74 | 1.22 | 1.08 | 2.45 | 1.01 | 3.90 | 0.68 | 0.97 |
| 5.45 | 0.84 | 0.97 | 0.65 | 0.62 | 0.57 | 1.28 | 1.08 | 0.76 | 0.65 | 0.39 | 1.30 | 0.72 | 0.58 | 0.77 | 1.22 | 1.02 | 2.37 | 1.02 | 3.59 | 0.69 | 0.97 |
| 5.55 | 0.74 | 0.95 | 0.70 | 0.64 | 0.67 | 1.22 | 1.02 | 0.74 | 0.61 | 0.44 | 1.25 | 0.62 | 0.66 | 0.78 | 1.19 | 1.00 | 2.07 | 0.98 | 3.14 | 0.68 | 0.99 |
| 5.65 | 0.73 | 0.89 | 0.65 | 0.58 | 0.66 | 1.21 | 0.84 | 0.79 | 0.63 | 0.55 | 1.29 | 0.73 | 0.65 | 0.75 | 1.21 | 1.01 | 1.92 | 0.97 | 2.68 | 0.71 | 1.00 |
| 5.75 | 0.81 | 0.83 | 0.62 | 0.66 | 0.77 | 1.23 | 0.89 | 0.73 | 0.72 | 0.53 | 1.25 | 0.70 | 0.67 | 0.78 | 1.19 | 1.00 | 1.72 | 0.99 | 2.40 | 0.67 | 0.97 |
| 5.85 | 0.77 | 0.84 | 0.66 | 0.67 | 0.74 | 1.23 | 0.68 | 0.76 | 0.67 | 0.60 | 1.20 | 0.73 | 0.78 | 0.80 | 1.17 | 1.01 | 1.57 | 0.97 | 2.15 | 0.74 | 1.00 |
| 5.95 | 0.83 | 0.78 | 0.69 | 0.65 | 0.81 | 1.16 | 0.83 | 0.73 | 0.65 | 0.72 | 1.25 | 0.72 | 0.72 | 0.85 | 1.18 | 0.92 | 1.49 | 0.98 | 2.08 | 0.76 | 0.99 |

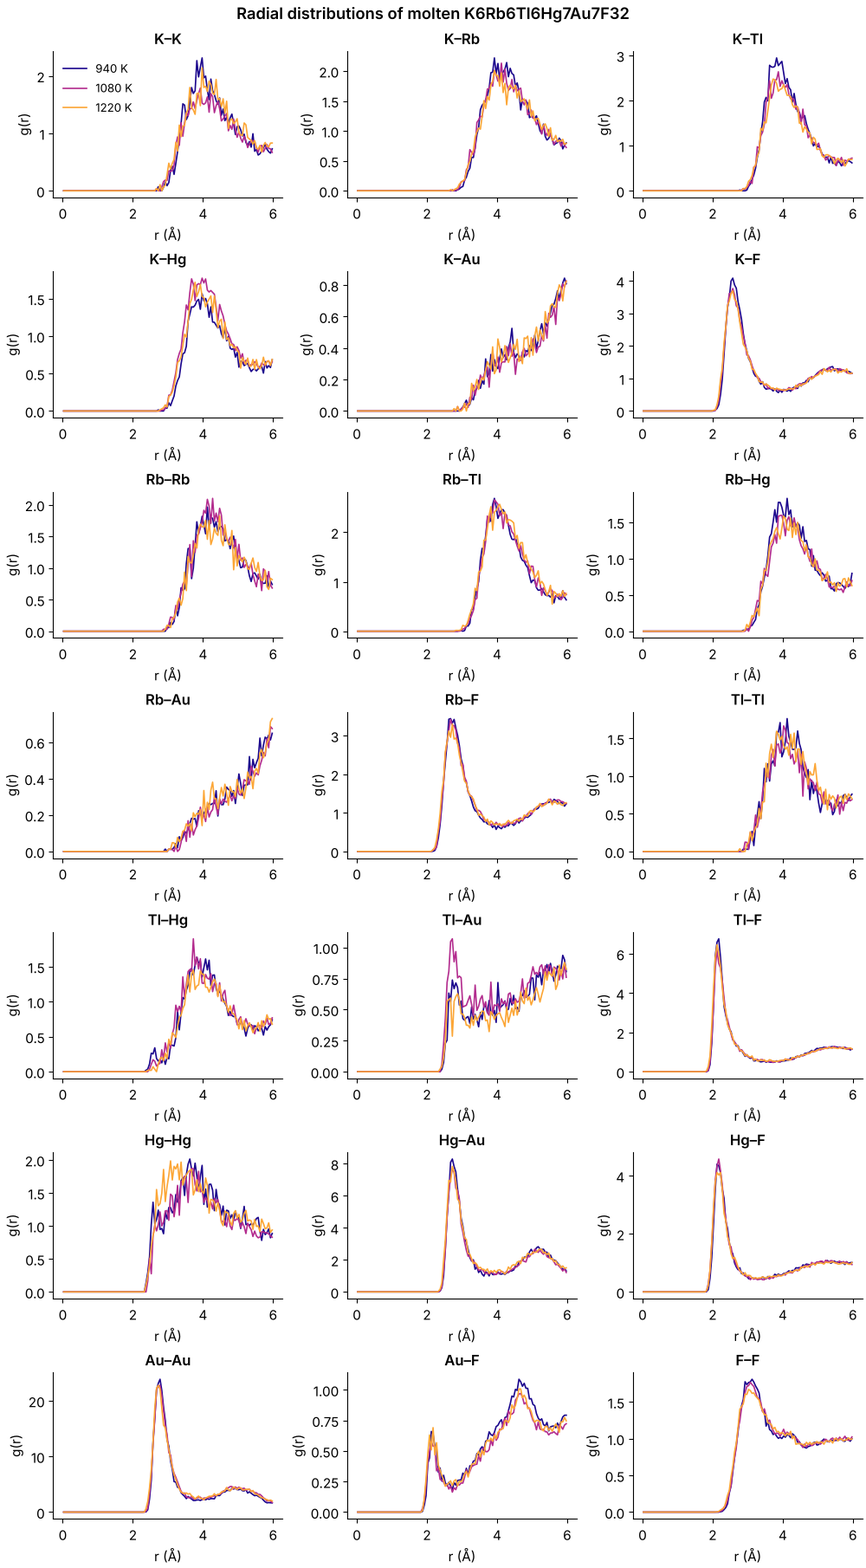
The radial distribution of each pair of elements in molten K6Rb6Tl6Hg7Au7F32, at 940, 1080 and 1220 K.

The number of neighbours is the integral of 4πr²ρ g(r) out to the minimum after the first peak, on the finer steps. A peak under 0.8 doesn't count, and a pair is left out unless g(r), smoothed, then falls to under 1 and under 0.6 of the peak within the range gathered.

| T (K) | Pair | Peak (Å) | Height | Minimum (Å) | Of the second round the first | Of the first round the second |
| --- | --- | --- | --- | --- | --- | --- |
| 940 | K–K | 3.98 | 2.3 | 5.60 | 3.12 | 3.12 |
| 1080 | K–K | 3.93 | 1.8 | 5.75 | 3.00 | 3.00 |
| 1220 | K–K | 3.98 | 2.1 | 5.65 | 3.06 | 3.06 |
| 940 | K–Tl | 3.83 | 2.9 | 5.70 | 3.64 | 3.64 |
| 1080 | K–Tl | 3.88 | 2.6 | 5.75 | 3.49 | 3.49 |
| 1220 | K–Tl | 3.73 | 2.5 | 5.80 | 3.33 | 3.33 |
| 940 | K–Hg | 3.98 | 1.6 | 5.50 | 2.48 | 2.13 |
| 1080 | K–Hg | 3.98 | 1.8 | 5.65 | 3.07 | 2.63 |
| 1220 | K–Hg | 3.78 | 1.7 | 5.60 | 2.70 | 2.32 |
| 940 | K–F | 2.58 | 4.1 | 3.90 | 6.67 | 1.25 |
| 1080 | K–F | 2.58 | 3.8 | 4.00 | 6.83 | 1.28 |
| 1220 | K–F | 2.58 | 3.7 | 4.05 | 6.70 | 1.26 |
| 1080 | Rb–Rb | 4.12 | 2.1 | 5.55 | 3.05 | 3.05 |
| 940 | Rb–Tl | 3.93 | 2.7 | 5.65 | 3.47 | 3.47 |
| 1080 | Rb–Tl | 3.93 | 2.7 | 5.85 | 3.78 | 3.78 |
| 1220 | Rb–Tl | 4.08 | 2.6 | 5.70 | 3.61 | 3.61 |
| 940 | Rb–Hg | 3.88 | 1.8 | 5.50 | 2.87 | 2.46 |
| 1080 | Rb–Hg | 3.98 | 1.6 | 5.70 | 2.88 | 2.47 |
| 1220 | Rb–Hg | 4.03 | 1.6 | 5.55 | 2.62 | 2.24 |
| 940 | Rb–F | 2.68 | 3.4 | 4.10 | 7.12 | 1.33 |
| 1080 | Rb–F | 2.68 | 3.4 | 4.20 | 7.53 | 1.41 |
| 1220 | Rb–F | 2.73 | 3.3 | 4.15 | 7.04 | 1.32 |
| 940 | Tl–Tl | 4.12 | 1.8 | 5.45 | 2.20 | 2.20 |
| 1080 | Tl–Tl | 4.03 | 1.7 | 5.75 | 2.42 | 2.42 |
| 1220 | Tl–Tl | 3.83 | 1.6 | 5.55 | 2.30 | 2.30 |
| 940 | Tl–Hg | 3.83 | 1.6 | 5.75 | 2.97 | 2.55 |
| 1080 | Tl–Hg | 3.73 | 1.9 | 5.50 | 2.74 | 2.35 |
| 1220 | Tl–Hg | 3.93 | 1.4 | 5.45 | 2.40 | 2.06 |
| 1080 | Tl–Au | 2.73 | 1.1 | 3.75 | 0.46 | 0.40 |
| 940 | Tl–F | 2.18 | 6.8 | 3.65 | 5.41 | 1.01 |
| 1080 | Tl–F | 2.12 | 6.2 | 3.75 | 5.48 | 1.03 |
| 1220 | Tl–F | 2.12 | 6.5 | 3.80 | 5.55 | 1.04 |
| 1080 | Hg–Hg | 3.68 | 1.9 | 5.60 | 3.73 | 3.73 |
| 940 | Hg–F | 2.12 | 4.4 | 3.30 | 3.48 | 0.76 |
| 1080 | Hg–F | 2.18 | 4.6 | 3.40 | 3.65 | 0.80 |
| 1220 | Hg–F | 2.23 | 4.1 | 3.30 | 3.35 | 0.73 |
| 940 | F–F | 3.12 | 1.8 | 4.70 | 9.22 | 9.22 |
| 1080 | F–F | 3.08 | 1.8 | 4.65 | 8.92 | 8.92 |
| 1220 | F–F | 3.03 | 1.7 | 4.65 | 8.53 | 8.53 |

## Diffusion

The mean squared displacement of K, in Å²:

| Time (ps) | 940 K | 1080 K | 1220 K |
| --- | --- | --- | --- |
| 0.1 | 0.39 | 0.46 | 0.53 |
| 0.2 | 0.79 | 0.95 | 1.13 |
| 0.3 | 1.03 | 1.27 | 1.52 |
| 0.4 | 1.24 | 1.57 | 1.89 |
| 0.7 | 1.81 | 2.43 | 2.92 |
| 1.2 | 2.58 | 3.72 | 4.44 |
| 1.9 | 3.54 | 5.28 | 6.47 |
| 3.1 | 5.06 | 8.12 | 9.80 |
| 5.0 | 7.57 | 12.28 | 15.12 |
| 7.5 | 10.45 | 17.77 | 22.34 |
| 10.0 | 13.85 | 23.08 | 29.95 |
| 12.5 | 17.11 | 28.98 | 37.48 |
| 15.0 | 19.85 | 34.52 | 43.72 |
| 17.5 | 22.50 | 40.54 | 49.84 |
| 20.0 | 25.00 | 46.23 | 54.57 |

The mean squared displacement of Rb, in Å²:

| Time (ps) | 940 K | 1080 K | 1220 K |
| --- | --- | --- | --- |
| 0.1 | 0.23 | 0.26 | 0.30 |
| 0.2 | 0.63 | 0.74 | 0.86 |
| 0.3 | 0.95 | 1.15 | 1.36 |
| 0.4 | 1.20 | 1.47 | 1.76 |
| 0.7 | 1.80 | 2.25 | 2.80 |
| 1.2 | 2.61 | 3.40 | 4.38 |
| 1.9 | 3.65 | 4.83 | 6.50 |
| 3.1 | 5.33 | 7.28 | 10.04 |
| 5.0 | 7.98 | 11.02 | 15.78 |
| 7.5 | 11.47 | 15.93 | 22.99 |
| 10.0 | 14.72 | 20.92 | 29.64 |
| 12.5 | 18.33 | 25.48 | 35.98 |
| 15.0 | 21.53 | 29.35 | 43.09 |
| 17.5 | 24.68 | 34.60 | 49.74 |
| 20.0 | 27.37 | 40.61 | 55.93 |

The mean squared displacement of Tl, in Å²:

| Time (ps) | 940 K | 1080 K | 1220 K |
| --- | --- | --- | --- |
| 0.1 | 0.10 | 0.11 | 0.12 |
| 0.2 | 0.31 | 0.35 | 0.40 |
| 0.3 | 0.56 | 0.63 | 0.74 |
| 0.4 | 0.79 | 0.91 | 1.09 |
| 0.7 | 1.36 | 1.61 | 2.05 |
| 1.2 | 2.05 | 2.54 | 3.46 |
| 1.9 | 2.87 | 3.76 | 5.26 |
| 3.1 | 4.21 | 5.83 | 8.06 |
| 5.0 | 6.24 | 9.21 | 11.96 |
| 7.5 | 8.86 | 13.58 | 17.07 |
| 10.0 | 11.65 | 17.48 | 21.33 |
| 12.5 | 14.28 | 21.31 | 25.10 |
| 15.0 | 17.10 | 24.28 | 29.55 |
| 17.5 | 19.90 | 27.73 | 34.37 |
| 20.0 | 22.96 | 30.53 | 38.27 |

The mean squared displacement of Hg, in Å²:

| Time (ps) | 940 K | 1080 K | 1220 K |
| --- | --- | --- | --- |
| 0.1 | 0.09 | 0.11 | 0.13 |
| 0.2 | 0.29 | 0.35 | 0.39 |
| 0.3 | 0.50 | 0.61 | 0.69 |
| 0.4 | 0.69 | 0.86 | 1.00 |
| 0.7 | 1.15 | 1.50 | 1.82 |
| 1.2 | 1.73 | 2.42 | 3.01 |
| 1.9 | 2.40 | 3.61 | 4.56 |
| 3.1 | 3.57 | 5.50 | 7.16 |
| 5.0 | 5.35 | 8.11 | 11.04 |
| 7.5 | 7.58 | 11.50 | 15.33 |
| 10.0 | 9.64 | 15.34 | 19.42 |
| 12.5 | 11.85 | 18.98 | 23.73 |
| 15.0 | 14.03 | 21.86 | 27.65 |
| 17.5 | 15.27 | 24.38 | 32.08 |
| 20.0 | 16.14 | 26.21 | 36.26 |

The mean squared displacement of Au, in Å²:

| Time (ps) | 940 K | 1080 K | 1220 K |
| --- | --- | --- | --- |
| 0.1 | 0.09 | 0.11 | 0.12 |
| 0.2 | 0.23 | 0.28 | 0.31 |
| 0.3 | 0.36 | 0.44 | 0.50 |
| 0.4 | 0.47 | 0.60 | 0.69 |
| 0.7 | 0.77 | 1.03 | 1.24 |
| 1.2 | 1.20 | 1.67 | 2.07 |
| 1.9 | 1.67 | 2.46 | 3.10 |
| 3.1 | 2.45 | 3.68 | 4.70 |
| 5.0 | 3.58 | 5.47 | 7.25 |
| 7.5 | 5.03 | 7.84 | 10.12 |
| 10.0 | 6.59 | 10.34 | 12.18 |
| 12.5 | 8.02 | 12.32 | 14.05 |
| 15.0 | 9.57 | 14.37 | 15.70 |
| 17.5 | 11.05 | 15.85 | 17.99 |
| 20.0 | 12.65 | 17.01 | 19.77 |

The mean squared displacement of F, in Å²:

| Time (ps) | 940 K | 1080 K | 1220 K |
| --- | --- | --- | --- |
| 0.1 | 0.49 | 0.59 | 0.68 |
| 0.2 | 0.88 | 1.10 | 1.32 |
| 0.3 | 1.21 | 1.55 | 1.88 |
| 0.4 | 1.51 | 1.96 | 2.42 |
| 0.7 | 2.32 | 3.13 | 3.93 |
| 1.2 | 3.46 | 4.87 | 6.25 |
| 1.9 | 4.87 | 7.10 | 9.21 |
| 3.1 | 7.13 | 10.78 | 13.95 |
| 5.0 | 10.45 | 16.28 | 20.84 |
| 7.5 | 15.02 | 22.90 | 29.65 |
| 10.0 | 19.62 | 28.65 | 37.94 |
| 12.5 | 24.28 | 34.94 | 45.23 |
| 15.0 | 29.17 | 40.69 | 52.36 |
| 17.5 | 33.35 | 46.88 | 59.27 |
| 20.0 | 38.06 | 51.94 | 66.38 |

D is a sixth of the slope between a tenth and four tenths of the run, with an error from resampling the atoms. The table has it in 10⁻⁵ cm²/s, which is a tenth of an Å²/ps.

| Element | 940 K | 1080 K | 1220 K |
| --- | --- | --- | --- |
| K | 1.96 ± 0.35 | 3.78 ± 0.48 | 4.46 ± 0.56 |
| Rb | 2.18 ± 0.28 | 3.20 ± 0.48 | 4.46 ± 0.50 |
| Tl | 1.85 ± 0.26 | 2.36 ± 0.34 | 2.90 ± 0.45 |
| Hg | 1.24 ± 0.16 | 2.06 ± 0.23 | 2.80 ± 0.42 |
| Au | 1.01 ± 0.17 | 1.30 ± 0.14 | 1.35 ± 0.13 |
| F | 3.07 ± 0.22 | 3.98 ± 0.26 | 5.01 ± 0.33 |

## Ionic conductivity

If the ions moved independently with their nominal charges, σ would be Σ N q² D / (V kT), which is 16.02 S/cm when q is in e, D in Å²/ps, V in Å³ and kT in eV. At 940 K that is 16.02 × (24 × 1² × 0.1962 + 24 × 1² × 0.2177 + 24 × 1² × 0.1849 + 28 × 1² × 0.1241 + 28 × 1² × 0.1006 + 128 × 1² × 0.3073)/(5903 × 0.0810) = 2.01 S/cm. Ions that are bound in a complex move together and carry less. So the second value uses the growth of the squared total dipole, Σ q r, between 1 and 3 ps, in the place of 6 t Σ N q² D. Its error is from five blocks.

| T (K) | Independent (S/cm) | Dipole's growth over 6 t V (e²/Å ps) | Together (S/cm) |
| --- | --- | --- | --- |
| 940 | 2.01 ± 0.11 | 1.13e-2 ± 1.44e-3 | 2.23 ± 0.29 |
| 1080 | 2.38 ± 0.11 | 1.78e-2 ± 2.49e-3 | 3.06 ± 0.43 |
| 1220 | 2.55 ± 0.12 | 3.43e-2 ± 8.28e-3 | 5.23 ± 1.26 |

## Viscosity

The viscosity is V/kT times the integral of a shear stress's correlation with itself. Five independent shear stresses were followed, each in two halves of the run, and the error is the standard error of those ten. The table has the integral in mPa s against its upper limit.

| Limit (ps) | 940 K | 1080 K | 1220 K |
| --- | --- | --- | --- |
| 0.2 | 1.46 ± 0.08 | 1.29 ± 0.05 | 1.20 ± 0.07 |
| 0.4 | 1.96 ± 0.15 | 1.59 ± 0.09 | 1.48 ± 0.11 |
| 0.6 | 2.33 ± 0.23 | 1.81 ± 0.16 | 1.72 ± 0.13 |
| 0.8 | 2.64 ± 0.33 | 1.95 ± 0.21 | 1.88 ± 0.16 |
| 1.0 | 2.90 ± 0.42 | 2.11 ± 0.24 | 2.01 ± 0.18 |
| 1.2 | 3.08 ± 0.51 | 2.25 ± 0.26 | 2.10 ± 0.21 |
| 1.4 | 3.24 ± 0.59 | 2.24 ± 0.32 | 2.14 ± 0.25 |
| 1.6 | 3.44 ± 0.65 | 2.28 ± 0.37 | 2.16 ± 0.31 |
| 1.8 | 3.55 ± 0.74 | 2.27 ± 0.42 | 2.15 ± 0.39 |
| 2.0 | 3.58 ± 0.84 | 2.28 ± 0.44 | 2.11 ± 0.45 |
| 2.2 | 3.59 ± 0.94 | 2.35 ± 0.46 | 2.09 ± 0.48 |
| 2.4 | 3.67 ± 1.02 | 2.37 ± 0.50 | 2.00 ± 0.51 |
| 2.6 | 3.81 ± 1.09 | 2.45 ± 0.54 | 1.83 ± 0.55 |
| 2.8 | 3.92 ± 1.15 | 2.56 ± 0.58 | 1.72 ± 0.59 |
| 3.0 | 4.11 ± 1.21 | 2.58 ± 0.63 | 1.75 ± 0.61 |
| 3.2 | 4.30 ± 1.28 | 2.55 ± 0.68 | 1.84 ± 0.61 |
| 3.4 | 4.50 ± 1.36 | 2.53 ± 0.74 | 1.84 ± 0.63 |
| 3.6 | 4.68 ± 1.43 | 2.52 ± 0.79 | 1.83 ± 0.63 |
| 3.8 | 4.82 ± 1.51 | 2.50 ± 0.82 | 1.92 ± 0.63 |
| 4.0 | 5.01 ± 1.58 | 2.47 ± 0.85 | 1.99 ± 0.65 |

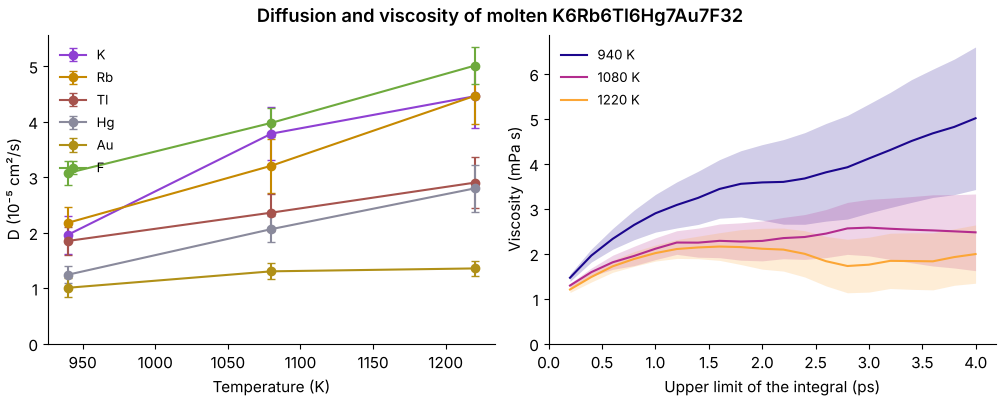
Each element's diffusion coefficient in molten K6Rb6Tl6Hg7Au7F32 against temperature (left), and the Green–Kubo integral of its shear stress with its standard error (right). Its noise grows with the limit, so a viscosity is read from the first stretch that rises by under 15%, if there is one, and leaves out any later drift.

Noise grows with the limit, so the value taken is the mean over the first stretch, from 0.6, 1, 1.4 or 2 ps to twice that, in which the integral rises by under 15%. Half that stretch's change is added to its error in quadrature. Failing such a stretch the last is used, and gives only a lower limit if the rise is larger than the error. At 940 K it is 4.18 ± 1.41 mPa s, from 2 to 4 ps. At 1080 K it is 2.24 ± 0.35 mPa s, from 1 to 2 ps. At 1220 K it is 2.11 ± 0.30 mPa s, from 1 to 2 ps.
